# Piezoelectricity, polarisation and second harmonics: Cs2KZn6H12Au3N6O30, polymorph F1

The nominal charges in Cs2KZn6H12Au3N6O30 are Cs +1, K +1, Zn +2, H +1, Au +1, N +5 and O -2.

Polymorph F1 of Cs2KZn6H12Au3N6O30 has several orderings, and each that is calculated stands for those nearest to it. At 300 K, ordering F1-1 (P1) stands for 94% of the polymorph. Orderings that stand for the other 6% weren't taken further.

## Strained cells

The point group 1 has no inversion centre, so a strain can polarise the crystal. The relaxed cell was strained in each of the six ways, in both senses, with the atoms held at their fractional places. Each cell gave its polarisation as a Berry phase, its stress and its forces, in r²SCAN+rVV10 in our DFT code, on a mesh of 4×4×3 k-points. Shears are engineering strains, and a positive stress is a tension. The phases are along the cell's three vectors, in cycles, and only their changes mean anything. For each cell our DFT code printed the axis, the mesh, and the electronic, ionic and total phases, and returned the stress in GPa, as xx, yy, zz, yz, xz and xy, and the forces in eV/Å:

```
strain xx +1%
b1 4×4×3 -0.00245488 194.30563169 194.30317681
b2 4×4×3 -0.55242848 207.07032001 206.51789153
b3 4×4×3 0.67589293 168.56864049 169.24453342
stress 1.6634 0.7163 0.5740 -0.0145 -0.2561 0.0034
H1 -0.01135 0.00147 0.00000
H2 0.10581 0.08170 0.08396
H3 0.00556 0.00166 -0.01227
H4 0.05183 -0.01426 -0.07810
H5 -0.34867 0.04370 0.12567
H6 -0.00300 0.00226 0.01193
H7 -0.05576 -0.04413 -0.03078
H8 0.27811 -0.01379 -0.12104
H9 -0.04583 -0.00595 0.04109
H10 0.03080 -0.03196 0.05186
H11 -0.08145 0.07432 -0.09569
H12 0.21511 -0.15820 -0.05171
N1 -0.04545 -0.00279 0.04722
N2 0.02741 -0.12602 0.02964
N3 0.10865 0.04578 -0.01560
N4 0.16824 0.09277 -0.03688
N5 -0.18324 0.03350 0.02868
N6 -0.00461 0.00054 0.04421
O1 0.07971 -0.00265 -0.04985
O2 -0.07191 -0.06389 -0.08545
O3 0.34877 -0.04238 -0.11201
O4 -0.02653 -0.00764 0.05177
O5 -0.10084 0.07572 -0.00961
O6 0.00556 0.02845 0.07323
O7 0.11662 0.12957 -0.05227
O8 0.17006 0.13415 0.09961
O9 -0.05794 -0.10517 0.02609
O10 -0.21991 0.15970 -0.01047
O11 -0.09367 0.09603 0.08020
O12 -0.21890 0.16677 0.17184
O13 -0.28590 -0.13155 0.07189
O14 0.06867 0.09957 -0.09719
O15 -0.06752 -0.03895 0.07319
O16 0.19780 0.01880 -0.21519
O17 -0.41206 -0.26129 0.06304
O18 0.33587 -0.14238 -0.03434
O19 0.08300 0.02167 -0.09942
O20 0.04589 -0.03098 -0.03894
O21 0.68966 -0.05751 -0.08066
O22 -0.62975 -0.06690 0.12990
O23 0.20261 -0.04760 -0.21370
O24 0.00375 0.00514 0.00741
O25 0.03912 0.01986 0.00020
O26 0.11758 -0.07139 0.06589
O27 -0.00947 0.00966 0.02028
O28 -0.22485 -0.01413 0.20187
O29 -0.23893 0.16365 0.01854
O30 -0.02777 0.00311 0.03702
K1 -0.01149 -0.00298 0.01019
Zn1 0.09551 -0.04306 -0.00806
Zn2 -0.02900 -0.04831 -0.01334
Zn3 -0.02078 -0.03886 -0.04120
Zn4 -0.02957 0.05246 -0.02197
Zn5 0.03212 0.02499 0.00938
Zn6 -0.02874 0.06089 -0.03956
Cs1 -0.01801 -0.00446 -0.00686
Cs2 -0.00205 -0.00764 -0.00143
Au1 -0.00683 0.00773 0.00680
Au2 -0.00927 -0.01450 0.00077
Au3 -0.00280 -0.01427 -0.00986

strain xx -1%
b1 4×4×3 0.00011301 194.30563169 194.30574471
b2 4×4×3 -0.54778725 207.07032001 206.52253276
b3 4×4×3 0.67544280 168.56864049 169.24408328
stress -1.7723 -0.7684 -0.6038 0.0153 0.2696 -0.0067
H1 0.01257 0.00164 -0.00067
H2 -0.10976 -0.08814 -0.08872
H3 -0.00845 -0.00303 0.01635
H4 -0.05171 0.01292 0.08137
H5 0.37174 -0.04778 -0.13492
H6 0.00187 -0.00042 -0.01616
H7 0.05633 0.04522 0.03292
H8 -0.29035 0.01651 0.13038
H9 0.04746 0.00598 -0.04527
H10 -0.03082 0.03214 -0.05416
H11 0.08050 -0.07484 0.09878
H12 -0.22062 0.16716 0.05402
N1 0.04881 0.00449 -0.05473
N2 -0.03332 0.12999 -0.02992
N3 -0.12709 -0.05272 0.01257
N4 -0.20494 -0.10990 0.04934
N5 0.23294 -0.04252 -0.03936
N6 0.00529 0.00009 -0.05271
O1 -0.07794 0.00306 0.05128
O2 0.07455 0.06600 0.09003
O3 -0.37084 0.04312 0.12335
O4 0.02223 0.01353 -0.05481
O5 0.12033 -0.08280 0.01025
O6 -0.01352 -0.02673 -0.07446
O7 -0.11825 -0.13500 0.05690
O8 -0.17214 -0.14040 -0.10386
O9 0.05740 0.10674 -0.02631
O10 0.22522 -0.16874 0.01112
O11 0.09521 -0.10289 -0.08226
O12 0.22287 -0.17236 -0.18005
O13 0.29760 0.14180 -0.07944
O14 -0.06932 -0.10110 0.09736
O15 0.06900 0.03844 -0.07524
O16 -0.19926 -0.01959 0.22387
O17 0.43677 0.28036 -0.06668
O18 -0.35272 0.15838 0.03987
O19 -0.08189 -0.01872 0.10754
O20 -0.04518 0.03249 0.03898
O21 -0.75562 0.06433 0.09111
O22 0.68658 0.07415 -0.14383
O23 -0.20953 0.04966 0.22587
O24 -0.00531 -0.00551 -0.00194
O25 -0.04577 -0.02219 -0.00044
O26 -0.12053 0.07299 -0.07058
O27 0.01391 -0.00918 -0.02015
O28 0.23460 0.01244 -0.21473
O29 0.25107 -0.17218 -0.02130
O30 0.02753 -0.00711 -0.04184
K1 0.01329 0.00172 -0.00905
Zn1 -0.11591 0.04870 0.01086
Zn2 0.03465 0.05211 0.01416
Zn3 0.02790 0.04170 0.04852
Zn4 0.03118 -0.05620 0.02519
Zn5 -0.04286 -0.03002 -0.00926
Zn6 0.02863 -0.06426 0.04467
Cs1 0.01813 0.00564 0.00853
Cs2 0.00163 0.00847 0.00139
Au1 0.00570 -0.00759 -0.00936
Au2 0.01480 0.01326 -0.00324
Au3 0.00537 0.01671 0.00880

strain yy +1%
b1 4×4×3 -0.00515358 194.30563169 194.30047811
b2 4×4×3 -0.54944103 207.07032001 206.52087898
b3 4×4×3 0.67834180 168.56864049 169.24698229
stress 0.7148 2.1818 0.5754 -0.1512 -0.0957 0.0122
H1 -0.00821 -0.11472 0.11849
H2 0.07792 0.08426 0.07624
H3 0.01498 0.01276 -0.00430
H4 -0.00070 -0.00850 -0.01452
H5 0.00211 0.01579 0.00323
H6 -0.00750 0.01820 -0.00723
H7 -0.09566 -0.21187 -0.12766
H8 -0.01393 -0.00234 0.01750
H9 0.00175 0.00308 0.00462
H10 0.02425 -0.04493 0.06787
H11 -0.04738 0.04910 -0.04712
H12 0.08621 -0.08808 -0.01911
N1 0.09565 0.00783 -0.12261
N2 0.04934 0.03103 -0.06219
N3 0.01064 -0.01218 -0.04545
N4 -0.15076 -0.12171 0.05455
N5 0.13912 -0.08404 -0.00691
N6 0.04415 0.14129 0.07067
O1 0.17657 0.04366 -0.09706
O2 -0.08182 -0.04842 0.00950
O3 -0.07878 0.11406 0.07715
O4 -0.04051 -0.02459 -0.13299
O5 0.08778 0.22764 0.12024
O6 -0.10544 0.06414 0.08928
O7 0.10644 0.63041 -0.08418
O8 0.12288 0.09939 0.11148
O9 -0.23148 -0.51295 -0.06393
O10 -0.14814 0.55174 -0.09437
O11 -0.15508 0.48491 0.02827
O12 -0.17996 0.32432 0.06721
O13 -0.12636 -0.41425 0.11018
O14 0.13526 0.21339 -0.12100
O15 -0.03215 -0.48972 0.19955
O16 0.06269 0.12804 -0.12448
O17 -0.12765 -0.10067 0.00724
O18 0.16680 -0.39775 0.00976
O19 -0.01369 -0.03137 -0.02176
O20 0.07884 -0.47400 0.11855
O21 0.12206 -0.03722 0.00303
O22 -0.11396 -0.09200 0.03495
O23 0.07890 -0.03135 -0.08351
O24 0.06364 0.16359 0.10346
O25 0.01305 -0.04274 -0.02036
O26 0.01013 0.12576 0.05010
O27 -0.03847 0.02849 0.02183
O28 0.03888 0.14103 -0.16414
O29 -0.08953 -0.07990 0.04075
O30 -0.13065 -0.09336 -0.00736
K1 0.00876 -0.00958 -0.00054
Zn1 -0.02498 0.09752 -0.04690
Zn2 0.01363 -0.01649 -0.06798
Zn3 0.04808 0.04929 0.02493
Zn4 0.07093 -0.10224 -0.06134
Zn5 0.01493 -0.00220 0.01048
Zn6 0.05452 -0.14144 -0.00168
Cs1 -0.00067 0.01840 -0.01054
Cs2 0.01764 -0.01779 -0.01133
Au1 -0.00890 0.01292 -0.00168
Au2 -0.00479 -0.04207 0.03419
Au3 0.01858 0.00843 -0.01115

strain yy -1%
b1 4×4×3 0.00276636 194.30563169 194.30839806
b2 4×4×3 -0.55075200 207.07032001 206.51956801
b3 4×4×3 0.67301247 168.56864049 169.24165296
stress -0.7703 -2.3506 -0.6073 0.1626 0.1061 -0.0082
H1 0.01006 0.11991 -0.12362
H2 -0.08194 -0.08817 -0.08028
H3 -0.01892 -0.01449 0.00824
H4 0.00114 0.00773 0.01696
H5 0.00188 -0.01686 -0.00350
H6 0.00700 -0.01680 0.00362
H7 0.10055 0.21920 0.13616
H8 0.01405 0.00360 -0.01611
H9 -0.00064 -0.00387 -0.00835
H10 -0.02537 0.04542 -0.07024
H11 0.04773 -0.04887 0.04824
H12 -0.08816 0.09027 0.01842
N1 -0.11419 0.00424 0.13914
N2 -0.05398 -0.06265 0.07600
N3 -0.00941 0.01839 0.04265
N4 0.17279 0.14965 -0.05993
N5 -0.16258 0.09772 0.00195
N6 -0.05706 -0.16899 -0.08416
O1 -0.19054 -0.05018 0.10403
O2 0.09119 0.03943 -0.01383
O3 0.08610 -0.13542 -0.08167
O4 0.04312 0.03759 0.14125
O5 -0.09168 -0.23666 -0.12683
O6 0.11430 -0.06902 -0.09121
O7 -0.11778 -0.68829 0.09643
O8 -0.12519 -0.10108 -0.11549
O9 0.25333 0.54880 0.07100
O10 0.16315 -0.59769 0.10543
O11 0.17219 -0.52961 -0.03051
O12 0.19072 -0.33666 -0.07084
O13 0.13870 0.44470 -0.12258
O14 -0.14082 -0.21796 0.12387
O15 0.03484 0.51944 -0.21787
O16 -0.06065 -0.12788 0.12619
O17 0.13035 0.09985 -0.00661
O18 -0.18178 0.42636 -0.00726
O19 0.01664 0.03465 0.02566
O20 -0.08685 0.51998 -0.13396
O21 -0.12369 0.03490 -0.00258
O22 0.11766 0.09216 -0.03566
O23 -0.08089 0.03107 0.08636
O24 -0.06824 -0.16710 -0.10274
O25 -0.01556 0.05178 0.02370
O26 -0.00652 -0.14518 -0.05588
O27 0.04119 -0.03830 -0.02138
O28 -0.04071 -0.14608 0.17322
O29 0.09489 0.09586 -0.04823
O30 0.14640 0.10451 0.00172
K1 -0.01089 0.01048 0.00228
Zn1 0.02214 -0.11126 0.05497
Zn2 -0.01750 0.02376 0.07383
Zn3 -0.05424 -0.05733 -0.02937
Zn4 -0.07803 0.11804 0.06587
Zn5 -0.01884 0.00192 -0.00771
Zn6 -0.06459 0.16295 0.00399
Cs1 -0.00152 -0.02023 0.01251
Cs2 -0.01981 0.01953 0.01203
Au1 0.00615 -0.01017 -0.00034
Au2 0.00799 0.04327 -0.03771
Au3 -0.01765 -0.01034 0.01062

strain zz +1%
b1 4×4×3 0.00442433 194.30563169 194.31005602
b2 4×4×3 -0.54966315 207.07032001 206.52065686
b3 4×4×3 0.67482150 168.56864049 169.24346198
stress 0.5678 0.5699 1.8888 -0.1179 -0.2977 0.0412
H1 -0.01988 -0.11506 0.13704
H2 0.07733 0.05377 0.08824
H3 0.06317 0.04925 -0.34760
H4 0.13378 -0.01217 -0.29988
H5 -0.03977 0.00328 0.02216
H6 -0.00762 -0.02714 0.37938
H7 -0.02718 -0.08593 -0.08208
H8 0.05689 0.01437 -0.05253
H9 -0.10437 -0.01876 0.34188
H10 0.11654 -0.11463 0.24285
H11 -0.10952 0.07693 -0.17784
H12 0.01505 -0.00340 -0.02294
N1 -0.06823 0.07996 0.05768
N2 -0.06750 -0.04346 0.08875
N3 -0.11639 -0.09665 -0.06334
N4 0.00041 -0.00605 0.01992
N5 0.01685 -0.00622 -0.01587
N6 -0.05696 -0.13308 -0.07093
O1 -0.05543 -0.08365 0.38272
O2 -0.04870 -0.10499 0.02920
O3 0.00141 -0.04797 0.06355
O4 -0.17699 0.03876 0.20008
O5 0.07411 0.05512 -0.08725
O6 0.01726 0.05945 -0.36480
O7 0.01153 -0.00012 0.05337
O8 0.11841 0.18643 0.48180
O9 -0.03596 -0.08844 -0.08516
O10 0.00264 0.01442 -0.00942
O11 -0.06520 0.02452 0.07478
O12 -0.14907 0.05153 0.14213
O13 0.00509 -0.01774 -0.04386
O14 0.16587 0.10666 -0.42286
O15 -0.11899 -0.15906 0.20529
O16 0.26750 0.10892 -0.32986
O17 -0.10844 -0.06406 0.08229
O18 0.00947 0.01000 0.00255
O19 0.11655 -0.03747 -0.45683
O20 0.00271 -0.07517 0.01921
O21 -0.00129 0.00434 0.00584
O22 -0.01047 -0.00896 0.00638
O23 0.24617 0.01484 -0.28267
O24 -0.06671 0.14952 0.50335
O25 -0.10253 0.07057 -0.16499
O26 0.14379 -0.09571 -0.00419
O27 0.12601 0.02566 -0.31291
O28 0.00285 0.11407 -0.04464
O29 0.02160 -0.02059 -0.14771
O30 0.05097 0.04414 -0.04841
K1 -0.01571 0.01205 0.00608
Zn1 -0.08651 -0.02401 -0.00532
Zn2 -0.01429 0.01456 0.08973
Zn3 0.01593 0.00578 0.00306
Zn4 -0.06917 0.01994 0.09492
Zn5 -0.03838 -0.00807 0.09806
Zn6 -0.06434 0.05580 0.09394
Cs1 -0.01310 -0.00265 -0.00611
Cs2 0.01036 -0.00680 -0.01582
Au1 -0.02613 0.00787 -0.00499
Au2 -0.02787 0.00895 -0.02411
Au3 0.02247 0.02657 -0.02139

strain zz -1%
b1 4×4×3 -0.00671614 194.30563169 194.29891556
b2 4×4×3 -0.55058277 207.07032001 206.51973724
b3 4×4×3 0.67644326 168.56864049 169.24508375
stress -0.6104 -0.6128 -2.0093 0.1262 0.3234 -0.0450
H1 0.02131 0.12235 -0.13918
H2 -0.08226 -0.05801 -0.09149
H3 -0.07100 -0.05569 0.37256
H4 -0.14303 0.01120 0.31526
H5 0.04415 -0.00349 -0.02243
H6 0.00730 0.03147 -0.40860
H7 0.02682 0.08865 0.08509
H8 -0.05710 -0.01321 0.05354
H9 0.11405 0.01986 -0.36392
H10 -0.12322 0.12163 -0.25391
H11 0.11345 -0.07897 0.18340
H12 -0.01506 0.00403 0.02303
N1 0.07705 -0.08347 -0.06766
N2 0.07485 0.04590 -0.10035
N3 0.14002 0.11421 0.04393
N4 -0.00058 0.00448 -0.01823
N5 -0.01547 0.00617 0.01243
N6 0.06380 0.15572 0.08438
O1 0.06568 0.08982 -0.41012
O2 0.05343 0.11229 -0.03593
O3 0.00053 0.04776 -0.06423
O4 0.18855 -0.03891 -0.21383
O5 -0.08099 -0.05648 0.10140
O6 -0.02085 -0.06153 0.39733
O7 -0.01196 -0.00137 -0.05546
O8 -0.12665 -0.20285 -0.51158
O9 0.03569 0.08712 0.08701
O10 -0.00177 -0.01708 0.01122
O11 0.06681 -0.02757 -0.07504
O12 0.15399 -0.05193 -0.14352
O13 -0.00680 0.01964 0.04591
O14 -0.18014 -0.11496 0.44635
O15 0.12444 0.16605 -0.21133
O16 -0.28159 -0.11587 0.34431
O17 0.10604 0.06244 -0.08427
O18 -0.01152 -0.00520 0.00089
O19 -0.12968 0.04321 0.50392
O20 -0.00543 0.07660 -0.01676
O21 -0.00044 -0.00355 -0.00485
O22 0.01261 0.00899 -0.00653
O23 -0.26388 -0.01561 0.29438
O24 0.07193 -0.16637 -0.53916
O25 0.11095 -0.07629 0.17288
O26 -0.15570 0.10264 0.01392
O27 -0.13901 -0.02905 0.33486
O28 -0.00657 -0.12087 0.04778
O29 -0.02349 0.02160 0.16506
O30 -0.05903 -0.04779 0.05495
K1 0.01702 -0.01429 -0.00579
Zn1 0.09309 0.02850 0.00538
Zn2 0.01842 -0.01509 -0.10746
Zn3 -0.01748 -0.00625 0.00098
Zn4 0.08057 -0.02273 -0.10784
Zn5 0.04172 0.00636 -0.10913
Zn6 0.07124 -0.05922 -0.10798
Cs1 0.01191 0.00436 0.00623
Cs2 -0.01242 0.00694 0.01729
Au1 0.02431 -0.00642 0.00366
Au2 0.03282 -0.01262 0.02744
Au3 -0.02148 -0.02721 0.01975

strain yz +2%
b1 4×4×3 0.00373175 194.30563169 194.30936345
b2 4×4×3 -0.54380578 207.07032001 206.52651422
b3 4×4×3 0.67663391 168.56864049 169.24527439
stress -0.0476 -0.3493 -0.2692 1.2071 0.0894 -0.2497
H1 0.04245 0.25862 -0.27969
H2 0.14654 0.17062 0.13604
H3 -0.00426 -0.07034 0.10135
H4 0.02534 -0.07220 -0.00943
H5 -0.02607 0.02813 0.01028
H6 -0.01476 0.03813 -0.06773
H7 -0.11597 -0.26370 -0.21484
H8 0.03152 -0.00540 -0.00216
H9 0.00926 0.03467 -0.04883
H10 -0.12049 0.16480 -0.24606
H11 0.15953 -0.13373 0.18273
H12 0.05065 -0.03781 -0.04439
N1 -0.05000 -0.29706 0.15556
N2 0.17746 -0.16377 -0.11811
N3 -0.08250 -0.08776 -0.20100
N4 -0.02418 0.08682 -0.00208
N5 -0.04645 -0.02813 0.01625
N6 0.15233 0.14290 -0.29537
O1 0.08240 -0.10324 -0.17063
O2 -0.22373 0.02047 -0.29090
O3 0.07008 0.12882 -0.12432
O4 0.05647 -0.17479 0.12033
O5 0.14372 0.24587 0.17673
O6 -0.02699 0.07995 0.13531
O7 -0.08832 -0.18065 0.00954
O8 0.21764 0.22925 0.40045
O9 -0.02010 -0.14336 -0.25743
O10 0.01589 -0.19461 0.04491
O11 -0.16085 0.10424 0.12802
O12 -0.20946 0.19163 0.16102
O13 0.08462 0.23710 -0.06457
O14 -0.22730 -0.29860 0.27408
O15 0.17039 0.48271 -0.38795
O16 -0.11540 -0.29380 0.26132
O17 0.02073 0.00341 -0.16504
O18 0.05259 0.02382 0.00089
O19 -0.11961 -0.08933 -0.06451
O20 0.10837 0.27392 -0.21265
O21 -0.05851 -0.00611 0.00035
O22 0.06014 0.09730 -0.02695
O23 0.04711 -0.22251 0.02761
O24 0.07323 0.28992 0.34418
O25 0.11802 -0.11672 0.18508
O26 -0.14342 0.15122 -0.23497
O27 -0.07460 0.01434 0.05029
O28 -0.09924 -0.32648 0.31854
O29 -0.06526 0.10622 -0.02623
O30 0.11164 0.03378 0.06727
K1 0.00911 -0.02048 0.01821
Zn1 -0.02055 -0.09343 -0.04291
Zn2 -0.04782 -0.13999 0.08079
Zn3 -0.02514 0.06192 0.03648
Zn4 0.02444 -0.09663 0.03522
Zn5 0.00725 -0.01388 0.02661
Zn6 -0.04273 0.00160 0.10355
Cs1 0.00366 -0.01042 -0.01461
Cs2 -0.00337 -0.01071 0.00148
Au1 -0.02372 0.02758 0.00313
Au2 0.01892 -0.00624 -0.02090
Au3 -0.01066 -0.02783 0.02061

strain yz -2%
b1 4×4×3 -0.00612732 194.30563169 194.29950438
b2 4×4×3 -0.55649403 207.07032001 206.51382598
b3 4×4×3 0.67462326 168.56864049 169.24326375
stress 0.0121 0.2782 0.2195 -1.1949 -0.0832 0.2459
H1 -0.03846 -0.24006 0.26351
H2 -0.15684 -0.17838 -0.14285
H3 -0.00024 0.07004 -0.09552
H4 -0.02309 0.07064 0.01231
H5 0.02986 -0.02852 -0.01084
H6 0.01500 -0.04038 0.06589
H7 0.12394 0.27953 0.22393
H8 -0.03182 0.00685 0.00369
H9 -0.00810 -0.03760 0.04718
H10 0.11377 -0.16191 0.23330
H11 -0.15216 0.13289 -0.17637
H12 -0.05133 0.03870 0.04338
N1 0.03444 0.26463 -0.13238
N2 -0.18836 0.15541 0.12290
N3 0.10108 0.10700 0.21804
N4 0.02277 -0.08443 0.00616
N5 0.04480 0.02743 -0.02007
N6 -0.13632 -0.12183 0.29179
O1 -0.08581 0.10970 0.17111
O2 0.23210 0.00151 0.27353
O3 -0.06278 -0.12088 0.11339
O4 -0.04812 0.16741 -0.09727
O5 -0.15218 -0.26078 -0.18673
O6 0.03099 -0.08318 -0.13510
O7 0.08537 0.17688 -0.01069
O8 -0.23536 -0.24085 -0.42724
O9 0.02905 0.16182 0.26878
O10 -0.01683 0.19013 -0.04786
O11 0.17062 -0.11008 -0.13896
O12 0.22116 -0.19695 -0.16639
O13 -0.08059 -0.22900 0.06507
O14 0.20929 0.28157 -0.25781
O15 -0.15379 -0.44416 0.36092
O16 0.10522 0.27914 -0.24553
O17 -0.01905 -0.00514 0.16467
O18 -0.05322 -0.02461 0.00283
O19 0.11782 0.08829 0.07168
O20 -0.10223 -0.25013 0.19692
O21 0.05807 0.00673 -0.00083
O22 -0.05647 -0.09801 0.02780
O23 -0.05906 0.22394 -0.01743
O24 -0.08252 -0.31556 -0.37064
O25 -0.10967 0.11847 -0.17452
O26 0.13132 -0.15053 0.23096
O27 0.07240 -0.01654 -0.05282
O28 0.09327 0.30386 -0.29264
O29 0.06962 -0.09550 0.02053
O30 -0.11424 -0.03614 -0.06405
K1 -0.00692 0.01574 -0.01572
Zn1 0.02198 0.08616 0.04540
Zn2 0.04055 0.13245 -0.06819
Zn3 0.02449 -0.07028 -0.03707
Zn4 -0.02340 0.09763 -0.03560
Zn5 -0.00905 0.01418 -0.02443
Zn6 0.04328 0.00081 -0.10843
Cs1 -0.00472 0.01288 0.01458
Cs2 0.00109 0.01037 0.00194
Au1 0.02409 -0.02501 -0.00406
Au2 -0.01800 0.00552 0.02010
Au3 0.01332 0.02818 -0.02436

strain xz +2%
b1 4×4×3 0.00249882 194.30563169 194.30813052
b2 4×4×3 -0.54801976 207.07032001 206.52230025
b3 4×4×3 0.68477562 168.56864049 169.25341610
stress -0.5533 -0.2224 -0.6559 0.0881 1.1872 -0.0409
H1 0.04924 0.00863 -0.01942
H2 0.18861 0.13996 0.18697
H3 -0.05026 -0.00599 0.13754
H4 -0.17933 0.03080 0.31645
H5 0.25812 -0.02114 -0.11521
H6 0.05171 -0.00929 -0.01731
H7 -0.09611 -0.12454 -0.09078
H8 -0.25024 -0.01475 0.14708
H9 0.13821 0.00583 -0.23564
H10 0.13623 -0.11413 0.24998
H11 -0.20140 0.15023 -0.24906
H12 -0.11515 0.05023 0.06336
N1 0.12764 -0.08523 -0.13336
N2 0.06861 0.14636 -0.15105
N3 0.00400 -0.06564 -0.29387
N4 -0.08447 -0.01638 0.02058
N5 0.07149 -0.07268 0.02592
N6 0.11223 0.17313 -0.08989
O1 -0.04434 0.08545 -0.09965
O2 -0.23557 -0.17645 -0.14301
O3 -0.23719 0.04351 0.05988
O4 0.16186 0.05733 -0.42935
O5 0.01866 0.13876 0.19033
O6 0.05651 -0.03799 0.00939
O7 -0.10990 -0.08683 0.01828
O8 0.24475 0.21716 0.28731
O9 0.03038 -0.05045 -0.11198
O10 -0.03397 0.03515 -0.00396
O11 0.15379 -0.10785 -0.16646
O12 0.36486 -0.17639 -0.32985
O13 0.15316 0.08866 -0.01498
O14 -0.20289 -0.21835 0.35776
O15 0.17057 0.16183 -0.27046
O16 -0.45973 -0.08883 0.57841
O17 0.11754 0.00725 -0.26736
O18 -0.07381 0.03893 0.02371
O19 -0.30157 -0.12428 0.28708
O20 -0.04830 0.07219 0.00767
O21 -0.16884 -0.05285 0.03119
O22 0.28013 0.06293 -0.04892
O23 -0.48498 0.05003 0.54466
O24 0.04814 0.06471 -0.13011
O25 -0.07684 0.10103 -0.26533
O26 0.15323 -0.14624 0.36442
O27 -0.04306 -0.03863 0.29261
O28 0.38668 -0.04521 -0.04650
O29 0.06724 -0.07109 -0.00795
O30 0.08515 0.07625 0.13070
K1 0.01282 0.00269 -0.03296
Zn1 -0.03438 0.02038 -0.15433
Zn2 -0.00652 -0.04325 -0.04172
Zn3 -0.08115 0.02090 0.03941
Zn4 -0.02309 0.02878 -0.17071
Zn5 0.04774 -0.00925 -0.05581
Zn6 -0.10185 -0.03101 -0.19141
Cs1 -0.02385 0.00279 -0.01264
Cs2 0.00447 0.00436 0.02009
Au1 0.01735 -0.03491 -0.03446
Au2 0.00130 -0.02812 0.02001
Au3 -0.01364 0.01150 0.01460

strain xz -2%
b1 4×4×3 -0.00500723 194.30563169 194.30062446
b2 4×4×3 -0.55223784 207.07032001 206.51808217
b3 4×4×3 0.66655808 168.56864049 169.23519857
stress 0.4977 0.1808 0.5856 -0.0846 -1.1766 0.0355
H1 -0.04747 -0.00560 0.01922
H2 -0.19830 -0.15193 -0.19613
H3 0.04903 0.00513 -0.13368
H4 0.17457 -0.03037 -0.29620
H5 -0.24499 0.01988 0.11550
H6 -0.05376 0.01096 0.01482
H7 0.09627 0.12998 0.09369
H8 0.23668 0.01601 -0.14150
H9 -0.13548 -0.00585 0.21891
H10 -0.13934 0.11951 -0.26247
H11 0.20995 -0.15960 0.26261
H12 0.11571 -0.04830 -0.06373
N1 -0.09590 0.08071 0.09695
N2 -0.05976 -0.12665 0.12535
N3 0.01562 0.09019 0.28683
N4 0.07629 0.01311 -0.01756
N5 -0.07358 0.07180 -0.02909
N6 -0.10303 -0.16163 0.06494
O1 0.04284 -0.08211 0.09939
O2 0.24438 0.18580 0.14877
O3 0.22770 -0.04504 -0.06091
O4 -0.15648 -0.05619 0.41000
O5 -0.02220 -0.14412 -0.18065
O6 -0.06075 0.03843 -0.01473
O7 0.11047 0.08456 -0.01550
O8 -0.25751 -0.23691 -0.30576
O9 -0.02961 0.05141 0.11107
O10 0.03302 -0.03853 0.00417
O11 -0.14995 0.09767 0.16473
O12 -0.34231 0.16289 0.31019
O13 -0.15213 -0.08374 0.01413
O14 0.19580 0.20419 -0.33820
O15 -0.16732 -0.15465 0.26132
O16 0.42588 0.07941 -0.53289
O17 -0.10629 0.00276 0.25791
O18 0.07454 -0.03607 -0.02332
O19 0.28481 0.11808 -0.25838
O20 0.04110 -0.07391 0.00041
O21 0.16897 0.05124 -0.03326
O22 -0.27348 -0.05988 0.05270
O23 0.44238 -0.04567 -0.49027
O24 -0.05678 -0.06580 0.13439
O25 0.08098 -0.10910 0.27161
O26 -0.16853 0.15943 -0.36968
O27 0.03391 0.04143 -0.28786
O28 -0.38181 0.04760 0.03354
O29 -0.06422 0.07275 0.01121
O30 -0.09524 -0.08312 -0.13747
K1 -0.01020 -0.00478 0.03052
Zn1 0.04863 -0.00965 0.15470
Zn2 0.00787 0.04299 0.04250
Zn3 0.08403 -0.02049 -0.03140
Zn4 0.03700 -0.03743 0.17000
Zn5 -0.04749 0.00875 0.05460
Zn6 0.11260 0.02454 0.19246
Cs1 0.02550 -0.00113 0.01579
Cs2 -0.00331 -0.00477 -0.01958
Au1 -0.01601 0.03532 0.03248
Au2 0.00346 0.02723 -0.02012
Au3 0.01320 -0.01074 -0.01720

strain xy +2%
b1 4×4×3 -0.00995382 194.30563169 194.29567787
b2 4×4×3 -0.56230417 207.07032001 206.50801584
b3 4×4×3 0.67587695 168.56864049 169.24451743
stress -0.0262 -0.0365 0.0716 -0.2491 -0.0318 1.4412
H1 -0.06615 -0.03078 0.04020
H2 0.18865 0.19778 0.14324
H3 -0.00143 0.02549 0.01573
H4 -0.02644 0.02755 0.01836
H5 0.09138 -0.07502 -0.01615
H6 0.00815 -0.00659 -0.01871
H7 -0.13585 -0.20610 -0.12073
H8 -0.02846 0.03159 -0.01804
H9 -0.01413 -0.01508 0.01455
H10 -0.08016 0.07073 -0.13683
H11 0.14744 -0.13631 0.14169
H12 -0.31455 0.22220 0.05847
N1 -0.00957 0.21096 -0.05322
N2 -0.23035 0.11262 0.19597
N3 0.10559 0.05607 -0.08583
N4 0.23758 -0.31863 -0.01564
N5 0.04348 0.28435 -0.07546
N6 -0.01080 0.07310 0.14508
O1 -0.00485 0.35532 0.06786
O2 -0.15349 -0.22855 -0.19944
O3 -0.07591 -0.08845 0.04854
O4 -0.02818 -0.11016 0.05656
O5 0.21719 0.17231 0.14986
O6 0.04923 -0.15306 -0.02126
O7 0.31747 0.22373 -0.08818
O8 0.27540 0.22055 0.19109
O9 -0.22023 -0.45736 -0.01930
O10 0.41329 -0.35739 0.02953
O11 0.23859 -0.37043 -0.14513
O12 0.36567 -0.43003 -0.21810
O13 -0.31216 -0.28559 0.08511
O14 0.19758 0.29544 -0.19510
O15 -0.12114 -0.09004 0.16615
O16 0.06389 0.17646 -0.12895
O17 -0.53061 -0.30781 -0.00740
O18 -0.40018 0.43341 0.05597
O19 0.02976 -0.01857 -0.06580
O20 -0.13889 0.17195 0.09301
O21 -0.13540 0.33338 -0.05719
O22 -0.14367 -0.32261 0.06839
O23 -0.09526 0.21905 0.05469
O24 0.02596 0.10370 0.04645
O25 0.10019 -0.00649 0.12533
O26 -0.11775 0.06645 -0.13629
O27 0.01291 -0.04386 -0.05649
O28 0.03802 0.04091 -0.07483
O29 0.33686 -0.23808 -0.06728
O30 0.01970 -0.27071 0.10520
K1 0.00774 0.02014 0.01437
Zn1 -0.11407 -0.00701 -0.01069
Zn2 -0.04671 0.03636 -0.04316
Zn3 -0.10713 0.12203 -0.00004
Zn4 0.06081 0.12006 -0.00529
Zn5 0.01210 0.05750 -0.01161
Zn6 0.08971 0.11706 -0.00862
Cs1 -0.01533 0.00650 0.00117
Cs2 -0.02101 0.01986 -0.00521
Au1 0.00224 -0.07564 -0.03050
Au2 0.00287 0.02194 -0.01051
Au3 0.00034 0.00382 0.01428

strain xy -2%
b1 4×4×3 0.00783966 194.30563169 194.31347135
b2 4×4×3 -0.53788110 207.07032001 206.53243890
b3 4×4×3 0.67544559 168.56864049 169.24408608
stress -0.0463 -0.0777 -0.1006 0.2469 0.0445 -1.4416
H1 0.06608 0.03275 -0.04067
H2 -0.19713 -0.20739 -0.15466
H3 -0.00171 -0.02800 -0.01279
H4 0.02700 -0.02900 -0.01703
H5 -0.08734 0.07383 0.01528
H6 -0.00864 0.00749 0.01452
H7 0.13681 0.21553 0.12980
H8 0.03064 -0.03120 0.01841
H9 0.01543 0.01379 -0.01883
H10 0.07954 -0.06936 0.13152
H11 -0.14408 0.13442 -0.13475
H12 0.29664 -0.20932 -0.05323
N1 -0.00019 -0.19180 0.06317
N2 0.20855 -0.09514 -0.18375
N3 -0.13188 -0.06230 0.09107
N4 -0.20913 0.29287 0.01454
N5 -0.07575 -0.28491 0.07599
N6 0.00762 -0.09116 -0.16389
O1 -0.01392 -0.35863 -0.05161
O2 0.16933 0.22984 0.20900
O3 0.07878 0.07978 -0.05076
O4 0.02491 0.11318 -0.05631
O5 -0.21307 -0.18332 -0.15699
O6 -0.03390 0.14234 0.01285
O7 -0.33634 -0.25282 0.10010
O8 -0.28822 -0.23014 -0.20538
O9 0.22908 0.49245 0.01742
O10 -0.38265 0.32004 -0.02454
O11 -0.22551 0.34108 0.13175
O12 -0.34442 0.40066 0.19989
O13 0.34310 0.31270 -0.10019
O14 -0.20360 -0.30807 0.20639
O15 0.12623 0.09186 -0.17417
O16 -0.06232 -0.18015 0.13768
O17 0.57311 0.32839 0.00820
O18 0.36121 -0.39431 -0.04985
O19 -0.02090 0.02856 0.06858
O20 0.13855 -0.16013 -0.09524
O21 0.10944 -0.32550 0.05994
O22 0.17045 0.33653 -0.07698
O23 0.08800 -0.21568 -0.04227
O24 -0.02742 -0.10651 -0.04061
O25 -0.10720 0.00686 -0.11924
O26 0.11187 -0.06990 0.12706
O27 -0.00891 0.04179 0.05552
O28 -0.04116 -0.03955 0.07654
O29 -0.31566 0.23006 0.06071
O30 0.00026 0.28023 -0.11366
K1 -0.01143 -0.02235 -0.01358
Zn1 0.11039 0.00813 0.01346
Zn2 0.04815 -0.02895 0.04864
Zn3 0.09487 -0.10797 0.00106
Zn4 -0.06384 -0.12079 0.01198
Zn5 -0.01766 -0.05967 0.01270
Zn6 -0.10265 -0.11793 0.01393
Cs1 0.01359 -0.00495 0.00000
Cs2 0.01668 -0.01844 0.00570
Au1 -0.00441 0.07484 0.02698
Au2 0.00314 -0.02101 0.00690
Au3 0.00164 -0.00358 -0.01643
```

A change of one cycle is a polarisation of one electron's charge times that vector over the volume. For the strain xz the phases change by 0.00751, 0.00422, 0.01822 over 4%. Multiplying by the unstrained vectors, dividing by 758.11 Å³ and by the strain, and taking 1 e/Å² as 16.022 C/m² gives 0.013, -0.003, 0.109 C/m² along x, y and z. Here and below a 3×6 matrix has the polarisation along x, y and z as rows and the strains xx, yy, zz, yz, xz and xy as columns. With the atoms held, and averaged over the symmetry, the piezoelectric tensor e in C/m² is:

```
-0.008  -0.084   0.099   0.021   0.013  -0.038
-0.040  -0.001   0.011   0.051  -0.003  -0.103
 0.005   0.064  -0.019   0.012   0.109   0.003
```

Real atoms don't stay put. The strain's forces on them, Λ, shift them by Φ⁻¹Λ, where Φ is the force constants, and the Born charges turn those shifts into a polarisation. The shifts, in Å for a strain of 1, are the following for one atom of each site, along x, y and z:

| Site | xx | yy | zz | yz | xz | xy |
| --- | --- | --- | --- | --- | --- | --- |
| H1 | 0.07 0.05 1.29 | 0.92 0.70 1.45 | -0.59 -0.21 0.95 | -0.49 0.45 -0.36 | 1.18 -0.34 -0.96 | -0.92 -0.31 -0.72 |
| H2 | 2.92 0.23 0.85 | 1.41 1.00 1.41 | 0.42 -0.10 1.94 | -0.54 1.14 0.15 | 0.42 0.35 0.09 | -0.16 0.31 -0.11 |
| H3 | 0.46 -0.58 -1.27 | 0.27 0.25 -0.98 | -0.38 0.50 -0.99 | 0.54 -1.77 -1.03 | -1.54 0.33 -0.46 | -0.13 1.76 0.83 |
| H4 | 0.41 -3.32 -0.53 | 0.37 -2.70 -1.36 | -0.62 0.15 -1.40 | 0.83 -3.05 -0.04 | -1.14 1.26 -0.04 | -0.77 0.50 0.57 |
| H5 | -0.52 1.08 1.40 | -1.01 1.17 1.35 | -1.10 -1.23 1.18 | 0.44 0.99 -0.62 | 0.63 0.51 -0.73 | -0.35 -1.79 -0.38 |
| H6 | -0.11 0.04 -0.76 | -1.19 2.02 -0.26 | -0.40 0.79 2.14 | 0.44 -0.56 0.45 | 1.45 -0.21 0.23 | -0.42 -0.09 0.33 |
| H7 | -3.37 2.45 0.33 | -1.06 0.08 -0.25 | 1.40 -0.99 -4.10 | 1.50 -1.41 -1.35 | -1.87 1.23 -0.64 | 0.42 0.47 -0.52 |
| H8 | 1.74 -0.22 1.45 | 0.26 -0.02 0.13 | 0.04 -0.04 0.50 | -0.29 0.11 0.07 | 0.44 0.01 -0.51 | -0.49 -0.26 -0.60 |
| H9 | -0.87 0.29 0.69 | -0.76 -0.11 -0.48 | -0.65 0.28 0.49 | 0.17 0.13 -0.08 | 1.31 0.31 -0.09 | -0.21 -1.04 -0.13 |
| H10 | 1.17 -1.33 -0.50 | -0.22 -2.69 -0.35 | -0.66 -1.18 2.01 | -0.08 0.47 -0.32 | 1.03 0.45 0.68 | -0.80 -0.24 0.13 |
| H11 | 1.81 3.85 1.34 | -0.69 3.76 0.93 | -0.33 -0.44 -2.81 | 0.81 -1.91 -0.27 | -0.52 0.06 -0.73 | 0.07 -2.51 -1.22 |
| H12 | -1.06 -0.52 -1.56 | 0.11 -2.57 -0.61 | -0.25 -0.06 -1.36 | 0.40 -0.87 -1.28 | -0.89 0.15 0.62 | -0.40 0.05 -0.34 |
| N1 | -0.81 0.21 0.73 | 1.44 0.69 0.97 | 0.52 -0.11 1.01 | -0.18 1.20 -0.08 | 0.34 -0.64 -0.73 | -0.06 -0.02 0.17 |
| N2 | 1.20 0.84 -0.94 | 0.59 0.54 -0.07 | 1.77 1.11 -0.77 | -1.15 1.29 1.69 | -0.51 -1.09 0.38 | 1.95 0.31 -0.94 |
| N3 | 0.41 -1.49 1.72 | 0.12 -2.95 1.18 | 0.89 -0.95 1.83 | 0.05 1.49 -0.45 | 0.94 0.71 0.53 | -1.06 0.11 0.45 |
| N4 | 0.23 0.60 0.40 | 0.43 2.59 0.76 | 0.01 0.32 1.98 | -0.34 1.13 0.28 | 0.19 0.07 0.39 | -0.03 -0.10 0.20 |
| N5 | -1.58 0.91 -0.80 | -1.31 1.61 0.04 | 0.63 0.10 -1.97 | -0.50 -0.18 -0.93 | 0.07 -0.20 0.65 | 0.55 -0.19 -0.10 |
| N6 | -0.77 -1.93 -1.34 | -0.25 -0.80 -1.11 | -0.03 1.34 -1.14 | -0.68 -0.11 0.98 | 0.08 -0.80 0.74 | 0.22 0.61 0.67 |
| O1 | 1.80 -0.73 -0.99 | 0.73 -0.05 -0.89 | -0.61 0.48 -0.05 | 1.31 -1.22 -0.97 | -1.39 0.48 -0.60 | -0.53 1.94 0.79 |
| O2 | 2.28 -0.24 1.40 | 1.25 -0.14 2.20 | 0.33 -0.40 1.83 | -0.42 0.58 0.01 | 0.25 0.28 -0.26 | -0.01 -0.24 -0.35 |
| O3 | 0.12 1.02 0.53 | -1.16 0.35 1.21 | -1.12 -0.98 0.66 | 0.34 0.49 -0.80 | 0.42 0.17 -0.26 | -0.47 -1.11 -0.66 |
| O4 | -0.06 -2.68 -0.61 | -0.35 -2.63 -1.73 | -0.57 -0.18 -0.53 | 0.71 -1.94 -0.21 | -0.89 0.79 -0.27 | -0.80 -0.32 0.58 |
| O5 | -1.59 2.06 -0.20 | -0.51 0.76 -0.56 | 0.03 -0.82 -2.81 | 0.64 -1.32 -0.06 | -1.03 0.72 -0.16 | 1.25 0.14 -0.07 |
| O6 | 0.54 -0.05 -0.72 | -1.13 1.34 -0.30 | -0.83 0.20 1.09 | 0.34 -1.13 0.48 | 0.42 0.25 0.26 | -0.57 -0.08 0.32 |
| O7 | 0.64 0.37 -0.61 | 0.31 3.74 0.57 | 0.11 0.50 3.22 | -0.69 1.06 0.32 | -1.02 0.35 0.11 | 0.39 0.11 0.22 |
| O8 | 0.79 -0.79 1.39 | 1.71 -2.92 0.64 | 0.53 -0.13 2.46 | -0.13 2.26 -0.29 | 1.58 0.98 0.51 | -0.19 0.42 0.04 |
| O9 | -1.06 -1.99 -0.96 | 0.28 -2.15 -1.12 | -1.06 1.81 -1.44 | -1.73 0.47 -0.31 | 1.51 -1.59 0.70 | -0.32 0.36 0.67 |
| O10 | -1.25 1.20 -1.38 | -1.87 2.66 1.34 | 1.30 0.16 -3.72 | -0.25 -0.13 -0.76 | -0.66 -0.42 1.03 | 1.06 -0.46 -0.15 |
| O11 | -0.91 0.35 1.05 | 2.82 2.14 2.72 | -0.63 -0.61 1.00 | -0.71 1.14 -0.03 | 0.59 -0.53 -1.26 | -0.02 -0.40 -0.26 |
| O12 | 0.68 1.34 -1.25 | 0.54 1.35 -0.23 | 1.24 1.08 -0.89 | -1.57 0.79 2.50 | -0.48 -0.86 -0.69 | 2.60 0.40 -1.17 |
| O13 | -3.27 1.36 -1.39 | -0.78 0.05 -0.72 | -0.13 0.64 -1.70 | -0.81 0.17 -1.64 | 0.90 -0.68 0.26 | 0.29 -0.41 0.66 |
| O14 | -1.24 -1.53 -1.68 | -1.20 0.37 -1.35 | 0.81 0.71 -1.92 | -0.59 -0.08 1.64 | -0.12 -0.91 1.05 | 1.10 0.59 0.81 |
| O15 | -1.71 0.12 0.36 | 0.51 -0.88 -0.25 | 1.08 -0.37 1.44 | -0.08 1.57 -0.43 | 0.26 -0.55 -0.96 | 0.06 0.05 0.72 |
| O16 | 2.27 0.22 -0.88 | 0.82 0.79 0.07 | 2.89 1.18 -0.80 | -1.62 1.65 1.84 | 0.14 -1.16 1.56 | 1.94 0.04 -1.31 |
| O17 | 0.59 -3.28 2.24 | 0.59 -3.81 2.28 | 1.09 -1.27 2.30 | 0.03 1.50 -0.64 | 1.17 0.51 0.45 | -1.88 0.46 0.89 |
| O18 | 1.25 0.62 2.17 | 0.52 1.72 1.01 | 0.08 0.40 1.87 | -0.13 1.28 -0.18 | 0.67 0.65 -0.20 | -0.30 0.44 0.51 |
| O19 | -0.22 -0.12 1.19 | -1.83 -1.70 0.27 | 0.94 -1.54 0.67 | 0.09 0.49 -0.38 | -0.12 0.51 0.55 | -1.27 -0.66 0.28 |
| O20 | 0.62 0.83 -0.74 | 0.46 -0.66 -0.09 | 1.25 1.02 -0.64 | -0.10 1.40 0.67 | -1.28 -1.19 0.30 | 1.24 0.57 -0.31 |
| O21 | -0.35 0.04 0.40 | -1.31 2.18 -0.44 | 0.71 -0.47 -0.45 | -0.50 -0.36 -0.50 | 0.02 0.44 0.59 | 0.45 0.44 -0.73 |
| O22 | -1.10 0.71 -0.36 | 0.46 2.15 0.66 | -0.21 -0.03 0.81 | -0.19 1.11 0.64 | 0.79 -0.63 1.26 | -0.17 -0.90 -0.10 |
| O23 | 0.09 0.22 0.85 | 0.95 1.01 0.55 | 1.09 0.76 0.44 | 0.24 0.77 0.22 | 0.21 -0.82 -0.02 | -0.24 0.35 0.10 |
| O24 | 0.00 -2.07 -1.20 | 0.29 -0.65 -0.97 | -0.03 1.37 -0.04 | 0.26 -0.59 1.79 | -1.11 -0.02 0.22 | -0.08 0.89 0.52 |
| O25 | 1.18 -0.68 -0.39 | 0.04 -2.30 -0.50 | -1.08 -0.98 1.51 | 0.17 -0.17 -0.37 | 0.68 0.26 0.36 | -0.57 0.01 0.37 |
| O26 | 1.50 2.38 1.23 | -0.11 2.90 0.26 | 0.15 -0.23 -2.44 | 0.53 -1.31 -0.09 | -0.80 -0.10 -0.06 | -0.11 -1.10 -0.64 |
| O27 | -0.21 0.74 0.86 | -0.41 0.21 -0.27 | -0.55 0.10 -0.41 | 0.23 -0.35 -0.02 | 0.66 0.22 -0.01 | 0.09 -0.80 -0.03 |
| O28 | 0.89 0.26 1.62 | -0.01 -0.27 -0.48 | -0.29 -0.12 0.35 | -0.39 0.03 -0.01 | 0.90 0.01 -0.50 | -0.60 -0.46 -0.91 |
| O29 | -0.51 1.07 -0.67 | -0.19 -2.37 -0.75 | -0.33 -0.13 -1.34 | 0.85 -0.32 -0.65 | -0.90 0.02 0.31 | 0.24 0.19 -0.45 |
| O30 | 0.13 -0.48 -0.05 | -1.56 -1.22 -0.28 | 0.04 0.15 0.59 | 1.03 -0.43 0.81 | -0.36 0.27 0.12 | 0.40 -0.24 0.51 |
| K1 | -3.21 0.26 -0.45 | 0.27 0.57 -0.72 | -1.09 0.67 -0.01 | 0.34 -0.30 1.38 | 0.09 -0.02 -2.40 | 1.41 1.14 0.94 |
| Zn1 | -0.31 0.77 -1.07 | -0.90 -0.86 -1.19 | -0.02 0.29 -0.55 | 0.80 -0.45 0.49 | -1.19 -0.32 -0.38 | 0.82 0.13 -0.53 |
| Zn2 | -0.44 0.56 -0.34 | -0.40 -1.48 -0.96 | -0.96 -0.25 0.27 | 0.42 -0.63 -0.72 | 0.22 0.23 0.13 | -0.77 -0.36 -0.62 |
| Zn3 | -0.44 -2.10 -1.83 | -0.39 -1.29 -1.05 | -0.68 -0.31 0.49 | 0.32 -1.18 0.16 | -0.42 0.32 0.81 | -0.71 0.06 0.57 |
| Zn4 | -0.34 2.15 0.55 | 0.22 1.46 -0.50 | -1.11 -0.83 -1.66 | 0.06 -1.84 -0.20 | -0.21 0.19 -0.48 | 1.08 -0.55 -0.09 |
| Zn5 | 1.70 -0.53 0.66 | 0.40 -1.16 0.49 | -0.57 -0.83 2.01 | -0.01 0.10 0.26 | 0.70 0.46 -0.20 | 0.19 0.01 0.47 |
| Zn6 | 0.10 1.06 1.25 | -1.33 -1.42 1.19 | -0.26 -0.53 -0.86 | 0.06 0.18 -0.29 | -0.37 0.07 -0.71 | -0.21 -0.54 -1.02 |
| Cs1 | -2.48 -0.72 -2.16 | 0.96 1.14 -1.69 | -1.39 -0.09 -0.53 | -0.88 0.64 -0.77 | -0.10 -1.05 -0.13 | -0.56 0.55 0.92 |
| Cs2 | -1.16 -0.14 0.03 | 1.80 0.30 -0.71 | 0.53 0.21 -0.81 | -0.85 0.47 0.46 | 0.40 -0.81 0.43 | -0.39 0.59 -0.83 |
| Au1 | 1.02 -0.50 -0.48 | -0.29 0.38 -0.32 | -0.93 0.22 0.44 | 0.66 -1.22 -0.33 | -0.46 0.46 -0.46 | -0.99 0.67 0.27 |
| Au2 | 1.09 -1.35 0.57 | 0.57 -1.48 0.36 | -0.20 -0.42 0.32 | 0.16 -0.82 -0.07 | -0.35 0.45 -0.30 | -0.32 -0.22 0.05 |
| Au3 | 1.23 -0.87 -0.40 | -0.21 -0.69 -0.51 | -0.18 0.28 0.32 | 1.15 -0.86 0.26 | -0.95 0.39 -0.13 | 0.07 0.72 0.70 |

They add this to e, in C/m²:

```
-0.223   0.084  -0.231  -0.015  -0.021  -0.015
 0.025  -0.087  -0.077  -0.176   0.006   0.097
-0.096  -0.178   0.025  -0.028  -0.203   0.003
```

So the whole tensor is:

```
-0.231   0.001  -0.131   0.006  -0.008  -0.053
-0.015  -0.089  -0.066  -0.126   0.003  -0.006
-0.091  -0.115   0.006  -0.016  -0.094   0.006
```

Its largest entry has a size of 0.23 ± 0.01 C/m². Worked out again, it changes by 0.010 with every frequency raised by 0.20%, as the tests moved the first frozen mode, with its noise added in quadrature.

The same shifts lower the elastic constants by ΛᵀΦ⁻¹Λ/V, from a mean of 197.8 GPa for C₁₁, C₂₂ and C₃₃ with the atoms held to 36.7. At zero field, in GPa, they are:

```
37.4  20.1  17.1  -1.2   0.1   1.4
20.1  38.5  18.0  -3.8  -2.5   2.3
17.1  18.0  34.3  -2.2  -2.4  -2.3
-1.2  -3.8  -2.2   8.4   0.3  -1.2
 0.1  -2.5  -2.4   0.3   6.7  -0.4
 1.4   2.3  -2.3  -1.2  -0.4  10.6
```

The response to a stress is d = e C⁻¹, in pC/N:

```
 -7.49    6.01   -3.66    0.58   -0.58   -6.07
  2.47   -4.14   -2.36  -17.43   -1.48   -2.45
 -0.84   -4.77    1.90   -3.06  -14.91    1.12
```

Over all directions, the largest longitudinal coefficient, the charge on two faces for a force across them, is 12.2 ± 1.2 pC/N, along (-0.14, -0.81, -0.57). Worked out again, it changes by 1.17 with every frequency raised by 0.20%, as the tests moved the first frozen mode, with its noise added in quadrature; by 0.01 with the Born charges raised by the program's estimate of their error. In quadrature those give 1.17. The strained cells' mesh, cutoff and step weren't tested, and aren't in these error bars. In Kelvin's form, which doubles the shear constants, the lowest eigenvalue of the elastic constants is 11.2 GPa.

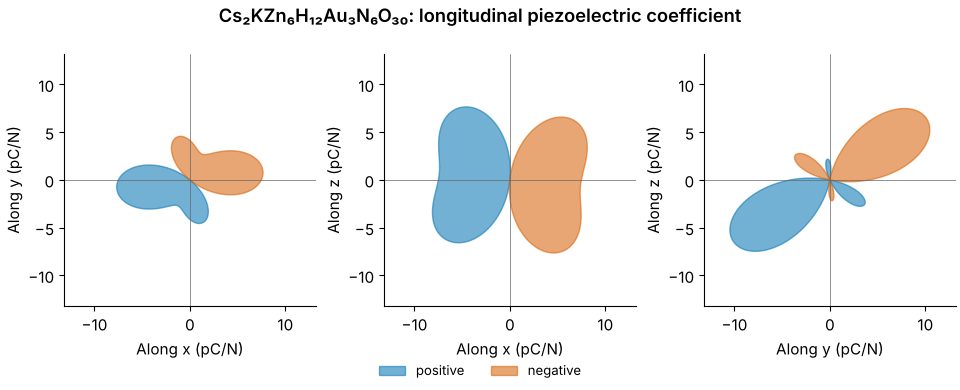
The longitudinal piezoelectric coefficient of ordering F1-1 (P1) in the three Cartesian planes. The distance from the centre is its size along that direction, and the colour its sign. A plane that looks empty has almost none.

## Polarisation

The point group 1 is polar. A polarisation has a meaning only against a non-polar reference, and no centrosymmetric arrangement was found in this cell, so none is given.

## Second harmonics

Third-order perturbation theory in r²SCAN gives the electrons' static second-order susceptibility, half of which is the second-harmonic tensor. In pm/V, with the harmonic's polarisation as rows and the pump's pairs xx, yy, zz, yz, xz and xy as columns, it returned the susceptibility:

```
 0.5281   1.2312  -0.1568   0.1403   0.5226  -0.3408
-0.3408   0.8086  -0.9702  -0.2702   0.1403   1.2312
 0.5226  -0.2702   0.4202  -0.9702  -0.1568   0.1403
```

Halved and averaged over the symmetry, that is:

```
 0.264   0.616  -0.078   0.070   0.261  -0.170
-0.170   0.404  -0.485  -0.135   0.070   0.616
 0.261  -0.135   0.210  -0.485  -0.078   0.070
```

The largest static second-harmonic coefficient is d₁₂ = 0.616 ± 0.004 pm/V, and the root mean square for a powder is 0.592. That error bar is the program's own estimate, and leaves out the cutoff and the relaxation's tolerance, which can matter more. These are the limits at long wavelength. The indices' dispersion, which decides whether the phases can be matched, isn't included.

These values belong to single orderings and aren't averaged. A disordered crystal that holds each ordering and its inverse equally has no net piezoelectricity, polarisation or second harmonic.

The error bars are numerical, and rounded up. They leave out the functional's own error, which is usually the larger, and all effects of temperature.

These are this log's own runs. The modes and the unstrained crystal's tensors are from those of the earlier logs, whose wall times name their builds.

```
Our DFT code, r²SCAN+rVV10, the stress and forces of a strained cell: 60 atoms (P1 at rest), 4×4×3 k-points, 500 eV, 25 s (median of 12 runs) on one NVIDIA H100 GPU
```

## Limits

All values are at 0 K, for a single domain.
